# Raman spectra of a single crystal: TaVAu2O6, polymorph F2

The nominal charges in TaVAu2O6 are Ta +5, V +5, Au +1 and O -2.

The state of this polymorph that was run is F2-1.

The modes are from r²SCAN+rVV10, and the response to a field from r²SCAN, in our DFT code.

A single crystal shows a mode's Raman tensor entry by entry. With the laser polarised along i and the analyser along j, a line's area goes as the square of the entry ij, summed over a degenerate mode's partners, times (ν₀ − ν)⁴ (n + 1)/ν, as in a powder. So turning the crystal sorts the lines by symmetry. The tensors are those calculated for the Raman spectrum, in the Cartesian axes of the relaxed cell, and are printed in its log.

The largest area is that of the mode at 871 cm⁻¹ (Ag) in the geometry yy, where the squared entry is 783.0928 Å⁴/amu. With that as 100, at 532 nm and 300 K, the areas are:

| cm⁻¹ | Symmetry | xx | yy | zz | yz | xz | xy |
| --- | --- | --- | --- | --- | --- | --- | --- |
| 69.9 | Bg | 0.0 | 0.0 | 0.0 | 11.7 | 0.0 | 1.0 |
| 90.7 | Bg | 0.0 | 0.0 | 0.0 | 0.2 | 0.0 | 0.6 |
| 107.1 | Ag | 4.4 | 0.7 | 0.1 | 0.0 | 0.2 | 0.0 |
| 123.5 | Ag | 0.3 | 4.7 | 0.0 | 0.0 | 0.1 | 0.0 |
| 149.6 | Bg | 0.0 | 0.0 | 0.0 | 0.1 | 0.0 | 1.0 |
| 162.4 | Bg | 0.0 | 0.0 | 0.0 | 2.4 | 0.0 | 0.9 |
| 162.6 | Ag | 1.2 | 1.2 | 6.2 | 0.0 | 0.3 | 0.0 |
| 213.4 | Ag | 0.4 | 2.2 | 0.0 | 0.0 | 1.2 | 0.0 |
| 231.4 | Bg | 0.0 | 0.0 | 0.0 | 0.1 | 0.0 | 0.3 |
| 238.4 | Ag | 2.0 | 0.4 | 0.1 | 0.0 | 0.1 | 0.0 |
| 272.2 | Bg | 0.0 | 0.0 | 0.0 | 0.3 | 0.0 | 0.4 |
| 287.6 | Bg | 0.0 | 0.0 | 0.0 | 3.8 | 0.0 | 0.4 |
| 313.9 | Ag | 2.5 | 0.8 | 24.3 | 0.0 | 1.1 | 0.0 |
| 342.5 | Ag | 0.0 | 1.1 | 1.7 | 0.0 | 0.0 | 0.0 |
| 355.6 | Bg | 0.0 | 0.0 | 0.0 | 2.7 | 0.0 | 3.3 |
| 378.5 | Ag | 5.5 | 2.5 | 3.5 | 0.0 | 2.0 | 0.0 |
| 455.7 | Ag | 11.6 | 9.9 | 2.1 | 0.0 | 2.9 | 0.0 |
| 490.5 | Bg | 0.0 | 0.0 | 0.0 | 0.9 | 0.0 | 4.9 |
| 495.5 | Ag | 0.2 | 4.6 | 1.5 | 0.0 | 1.0 | 0.0 |
| 670.5 | Bg | 0.0 | 0.0 | 0.0 | 0.1 | 0.0 | 0.6 |
| 736.1 | Ag | 11.1 | 31.4 | 4.5 | 0.0 | 0.5 | 0.0 |
| 822.6 | Ag | 59.6 | 28.9 | 18.6 | 0.0 | 2.5 | 0.0 |
| 870.9 | Ag | 47.9 | 100.0 | 77.9 | 0.0 | 0.2 | 0.0 |
| 945.3 | Ag | 5.5 | 19.6 | 9.9 | 0.0 | 0.7 | 0.0 |

The Raman tensors are static ones, which hold for a laser well below the crystal's electronic transitions. On its k-mesh, r²SCAN+rVV10 gives 0.82 eV for both the gap and the smallest direct gap. The r²SCAN run for the field gives a gap of 0.88 eV on its own mesh. HSE06 gives 1.54 eV, on the mesh of its run in a field. The laser's 2.33 eV is above every gap calculated here, so the crystal is likely to absorb the light and scatter it resonantly.

These gaps are only a guide to where absorption starts, since semilocal functionals tend to make gaps too small, a k-mesh can miss the band edges, and excitons are left out. The modes' frequencies and symmetries don't depend on the laser, but the strengths are those of scattering far from resonance, and a spectrum measured with this laser may have different ones.

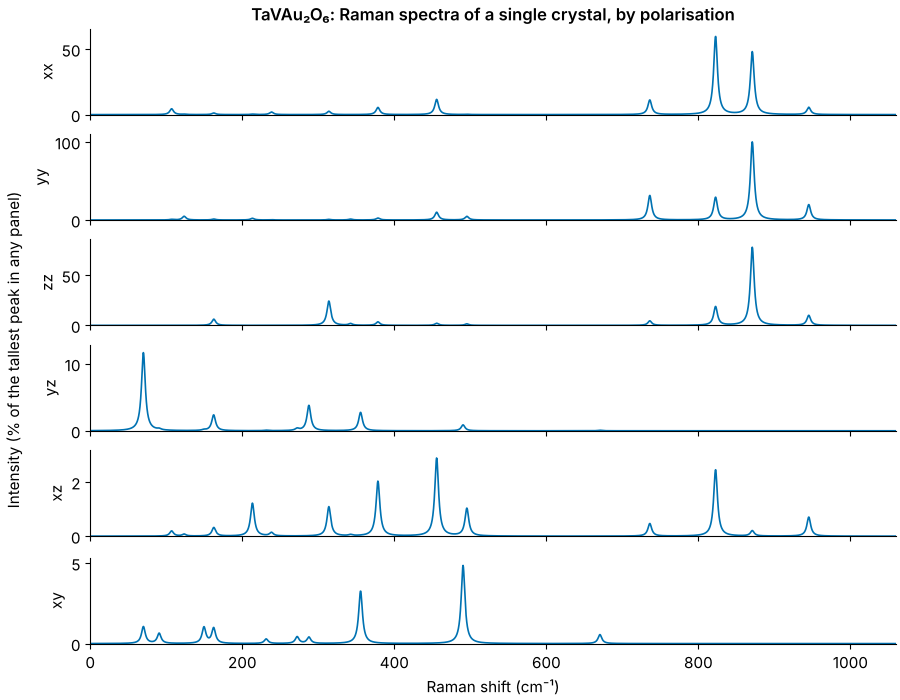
The Raman spectra of a single crystal of polymorph F2 of TaVAu2O6 at 532 nm and 300 K, with resonance left out. Each panel's two letters are the Cartesian axes along which the incoming and the scattered light are polarised, and each has its own scale. Lines are drawn 6 cm⁻¹ wide.
